# The melt: density, structure, diffusion, conductivity and viscosity: CsNa5O3, polymorph S1

The nominal charges in CsNa5O3 are Cs +1, Na +1 and O -2.

Classical molecular dynamics of the melt in a learned interatomic potential, with diffusion from mean squared displacements and viscosity from the Green–Kubo relation. A melt has no memory of a polymorph, so this holds for the composition. The box holds 288 atoms for 82 ps, so the melt cannot part into two liquids or lose a gas as a real one might, and diffusion in so small a box is somewhat too slow. The nuclei are classical, and the potential has no explicit electrons.

A box of 288 atoms was melted at 1760 K and drawn out into a cube. Copies were run at 1.05, 1.2 and 1.35 times 1230 K, from which a slab of polymorph S1 showed signs of melting beside its melt in the runs on the crystal. The melting point may lie well below that. Each settled for 12 ps and was measured for 20 ps at zero pressure, and then ran for 50 ps at its mean volume with a weak thermostat. The time step was 2 fs.

A run is left out if it swelled to over 2.5 times the volume of the crystal at rest, as when something boils off, or if its volume drifted steadily by over 6% from the first three tenths of the measured stretch to the last three. So is any run hotter than one that swelled.

| T (K) | Volume over the crystal's | Drift (%) | Kept |
| --- | --- | --- | --- |
| 1290 | 1.38 ± 0.03 | 5.2 | yes |
| 1480 | 1.44 ± 0.03 | -0.3 | yes |
| 1660 | 1.52 ± 0.02 | 0.1 | yes |

At 1290 K the volume still changed by over 3%, so the values there are rough.

## Density and heat capacity

The enthalpy is measured from the crystal at rest, whose volume is 16.06 Å³ per atom. Errors are from five blocks, and are doubled, since a melt's blocks are correlated. The density is 1.66054 × 32.872/V, where 32.872 is the mean atomic mass.

| T set (K) | T found (K) | Enthalpy (meV/atom) | V (Å³/atom) | Density (g/cm³) |
| --- | --- | --- | --- | --- |
| 1290 | 1295 | 516.3 ± 13.7 | 22.16 ± 0.47 | 2.463 ± 0.053 |
| 1480 | 1463 | 575.2 ± 10.2 | 23.13 ± 0.40 | 2.360 ± 0.041 |
| 1660 | 1655 | 645.1 ± 11.1 | 24.45 ± 0.36 | 2.233 ± 0.033 |

A melt that is still settling, or boiling, shows a drift. These are successive tenths of each measured stretch, as the enthalpy and V.

| Tenth | 1290 K | 1480 K | 1660 K |
| --- | --- | --- | --- |
| 1 | 498.4, 21.06 | 585.9, 23.89 | 621.0, 23.68 |
| 2 | 496.6, 21.53 | 576.6, 23.04 | 634.7, 24.30 |
| 3 | 504.6, 21.60 | 559.2, 22.40 | 655.0, 24.78 |
| 4 | 509.4, 22.41 | 554.1, 22.70 | 666.3, 24.38 |
| 5 | 526.1, 22.61 | 565.0, 23.58 | 649.6, 24.93 |
| 6 | 529.4, 22.34 | 582.4, 23.63 | 654.7, 25.13 |
| 7 | 529.5, 22.54 | 585.9, 22.97 | 657.7, 24.49 |
| 8 | 541.0, 22.49 | 587.4, 23.55 | 630.6, 24.41 |
| 9 | 518.5, 22.67 | 579.8, 22.93 | 634.8, 23.88 |
| 10 | 509.6, 22.35 | 575.5, 22.64 | 646.4, 24.49 |

A straight line's slope is Σ (T − T̄) y / Σ (T − T̄)², with the temperatures found, and its error is from the points' errors or their scatter, whichever is larger. With y = ln V the expansion is 17.73/64896 = 273 ± 71 × 10⁻⁶/K, and with y the enthalpy the heat capacity is 23223/64896 = 0.3579 meV/K per atom, or 4.15 ± 0.56 k.

## Structure

g(r) is the density of one element's atoms at a distance r from another's, over their mean density. It was gathered in steps of 0.05 Å, and is printed in steps of 0.1 Å from the first that isn't empty.

At 1290 K:

| r (Å) | O–O | O–Na | O–Cs | Na–Na | Na–Cs | Cs–Cs |
| --- | --- | --- | --- | --- | --- | --- |
| 1.85 | 0 | 0.10 | 0 | 0 | 0 | 0 |
| 1.95 | 0 | 0.80 | 0 | 0 | 0 | 0 |
| 2.05 | 0 | 2.55 | 0 | 0.02 | 0 | 0 |
| 2.15 | 0 | 4.35 | 0.01 | 0.06 | 0 | 0 |
| 2.25 | 0 | 4.92 | 0.05 | 0.16 | 0 | 0 |
| 2.35 | 0 | 4.15 | 0.25 | 0.34 | 0 | 0 |
| 2.45 | 0 | 3.20 | 0.65 | 0.62 | 0 | 0 |
| 2.55 | 0 | 2.31 | 1.20 | 0.93 | 0.02 | 0 |
| 2.65 | 0 | 1.66 | 1.70 | 1.31 | 0.09 | 0 |
| 2.75 | 0 | 1.21 | 1.99 | 1.51 | 0.16 | 0 |
| 2.85 | 0.01 | 0.88 | 1.96 | 1.73 | 0.43 | 0 |
| 2.95 | 0.02 | 0.69 | 1.86 | 1.78 | 0.65 | 0 |
| 3.05 | 0.05 | 0.56 | 1.73 | 1.78 | 0.87 | 0.03 |
| 3.15 | 0.14 | 0.49 | 1.40 | 1.73 | 1.14 | 0.16 |
| 3.25 | 0.29 | 0.44 | 1.37 | 1.59 | 1.33 | 0.37 |
| 3.35 | 0.54 | 0.41 | 1.21 | 1.49 | 1.52 | 0.71 |
| 3.45 | 0.89 | 0.41 | 1.01 | 1.39 | 1.49 | 1.07 |
| 3.55 | 1.27 | 0.40 | 0.97 | 1.31 | 1.54 | 1.61 |
| 3.65 | 1.64 | 0.42 | 0.87 | 1.22 | 1.55 | 1.70 |
| 3.75 | 1.94 | 0.44 | 0.84 | 1.15 | 1.38 | 1.71 |
| 3.85 | 2.11 | 0.47 | 0.82 | 1.10 | 1.32 | 1.72 |
| 3.95 | 2.25 | 0.53 | 0.77 | 1.05 | 1.27 | 1.97 |
| 4.05 | 2.24 | 0.57 | 0.76 | 1.08 | 1.16 | 1.80 |
| 4.15 | 2.12 | 0.68 | 0.75 | 1.04 | 1.12 | 1.81 |
| 4.25 | 1.99 | 0.72 | 0.82 | 1.04 | 1.06 | 1.60 |
| 4.35 | 1.84 | 0.84 | 0.77 | 1.03 | 1.00 | 1.42 |
| 4.45 | 1.56 | 0.92 | 0.80 | 0.97 | 0.98 | 1.22 |
| 4.55 | 1.32 | 1.04 | 0.85 | 0.93 | 0.94 | 1.17 |
| 4.65 | 1.13 | 1.10 | 0.86 | 0.88 | 0.95 | 1.01 |
| 4.75 | 0.98 | 1.17 | 0.89 | 0.85 | 0.94 | 0.98 |
| 4.85 | 0.85 | 1.24 | 0.94 | 0.80 | 0.91 | 0.94 |
| 4.95 | 0.78 | 1.25 | 0.93 | 0.77 | 0.93 | 0.93 |
| 5.05 | 0.71 | 1.28 | 1.01 | 0.79 | 0.93 | 0.88 |
| 5.15 | 0.69 | 1.29 | 1.05 | 0.78 | 0.95 | 0.91 |
| 5.25 | 0.62 | 1.25 | 1.05 | 0.80 | 0.91 | 0.78 |
| 5.35 | 0.61 | 1.23 | 1.05 | 0.83 | 0.91 | 0.73 |
| 5.45 | 0.59 | 1.19 | 1.12 | 0.87 | 0.91 | 0.84 |
| 5.55 | 0.62 | 1.16 | 1.12 | 0.91 | 0.93 | 0.81 |
| 5.65 | 0.61 | 1.16 | 1.15 | 0.94 | 0.94 | 0.83 |
| 5.75 | 0.67 | 1.13 | 1.13 | 0.97 | 0.95 | 0.83 |
| 5.85 | 0.64 | 1.09 | 1.08 | 0.99 | 0.94 | 0.82 |
| 5.95 | 0.71 | 1.08 | 1.10 | 1.03 | 0.96 | 0.84 |

At 1480 K:

| r (Å) | O–O | O–Na | O–Cs | Na–Na | Na–Cs | Cs–Cs |
| --- | --- | --- | --- | --- | --- | --- |
| 1.85 | 0 | 0.14 | 0 | 0 | 0 | 0 |
| 1.95 | 0 | 1.06 | 0 | 0 | 0 | 0 |
| 2.05 | 0 | 2.82 | 0 | 0.03 | 0 | 0 |
| 2.15 | 0 | 4.38 | 0.01 | 0.08 | 0 | 0 |
| 2.25 | 0 | 4.69 | 0.10 | 0.19 | 0 | 0 |
| 2.35 | 0 | 4.00 | 0.33 | 0.37 | 0 | 0 |
| 2.45 | 0 | 3.11 | 0.85 | 0.65 | 0.01 | 0 |
| 2.55 | 0 | 2.27 | 1.39 | 0.91 | 0.03 | 0 |
| 2.65 | 0 | 1.62 | 1.74 | 1.21 | 0.08 | 0 |
| 2.75 | 0 | 1.27 | 1.84 | 1.45 | 0.23 | 0 |
| 2.85 | 0.01 | 0.93 | 1.94 | 1.66 | 0.42 | 0 |
| 2.95 | 0.03 | 0.76 | 1.86 | 1.69 | 0.67 | 0.02 |
| 3.05 | 0.08 | 0.63 | 1.68 | 1.75 | 0.84 | 0.03 |
| 3.15 | 0.18 | 0.54 | 1.36 | 1.70 | 1.13 | 0.19 |
| 3.25 | 0.34 | 0.47 | 1.24 | 1.61 | 1.26 | 0.38 |
| 3.35 | 0.56 | 0.43 | 1.13 | 1.49 | 1.35 | 0.66 |
| 3.45 | 0.90 | 0.43 | 1.05 | 1.44 | 1.43 | 1.09 |
| 3.55 | 1.26 | 0.43 | 0.93 | 1.31 | 1.43 | 1.38 |
| 3.65 | 1.55 | 0.44 | 0.88 | 1.21 | 1.45 | 1.78 |
| 3.75 | 1.77 | 0.48 | 0.88 | 1.19 | 1.35 | 1.77 |
| 3.85 | 2.02 | 0.50 | 0.78 | 1.14 | 1.32 | 1.83 |
| 3.95 | 2.08 | 0.53 | 0.74 | 1.10 | 1.27 | 1.76 |
| 4.05 | 2.14 | 0.63 | 0.72 | 1.07 | 1.21 | 1.72 |
| 4.15 | 2.04 | 0.66 | 0.80 | 1.08 | 1.12 | 1.62 |
| 4.25 | 1.97 | 0.72 | 0.74 | 1.07 | 1.09 | 1.41 |
| 4.35 | 1.82 | 0.83 | 0.78 | 1.03 | 1.04 | 1.32 |
| 4.45 | 1.57 | 0.89 | 0.80 | 1.00 | 1.01 | 1.34 |
| 4.55 | 1.37 | 0.98 | 0.84 | 0.95 | 0.98 | 1.33 |
| 4.65 | 1.18 | 1.06 | 0.85 | 0.89 | 0.96 | 1.10 |
| 4.75 | 1.03 | 1.14 | 0.89 | 0.87 | 0.90 | 1.18 |
| 4.85 | 0.91 | 1.20 | 0.92 | 0.82 | 0.95 | 1.10 |
| 4.95 | 0.82 | 1.24 | 0.93 | 0.81 | 0.92 | 0.90 |
| 5.05 | 0.77 | 1.26 | 1.00 | 0.79 | 0.92 | 0.83 |
| 5.15 | 0.69 | 1.25 | 1.03 | 0.79 | 0.88 | 0.91 |
| 5.25 | 0.69 | 1.25 | 1.00 | 0.82 | 0.92 | 1.06 |
| 5.35 | 0.66 | 1.23 | 1.12 | 0.84 | 0.88 | 0.81 |
| 5.45 | 0.66 | 1.23 | 1.11 | 0.88 | 0.88 | 0.83 |
| 5.55 | 0.67 | 1.18 | 1.13 | 0.89 | 0.93 | 0.86 |
| 5.65 | 0.67 | 1.16 | 1.09 | 0.92 | 0.90 | 0.86 |
| 5.75 | 0.67 | 1.14 | 1.10 | 0.97 | 0.92 | 0.91 |
| 5.85 | 0.70 | 1.12 | 1.12 | 0.99 | 0.94 | 0.99 |
| 5.95 | 0.71 | 1.08 | 1.09 | 1.01 | 0.93 | 0.91 |

At 1660 K:

| r (Å) | O–O | O–Na | O–Cs | Na–Na | Na–Cs | Cs–Cs |
| --- | --- | --- | --- | --- | --- | --- |
| 1.75 | 0 | 0.02 | 0 | 0 | 0 | 0 |
| 1.85 | 0 | 0.23 | 0 | 0 | 0 | 0 |
| 1.95 | 0 | 1.34 | 0 | 0.01 | 0 | 0 |
| 2.05 | 0 | 3.12 | 0 | 0.03 | 0 | 0 |
| 2.15 | 0 | 4.32 | 0.02 | 0.10 | 0 | 0 |
| 2.25 | 0 | 4.51 | 0.13 | 0.21 | 0 | 0 |
| 2.35 | 0 | 3.90 | 0.45 | 0.40 | 0 | 0 |
| 2.45 | 0 | 3.08 | 1.00 | 0.65 | 0.01 | 0 |
| 2.55 | 0 | 2.26 | 1.43 | 0.91 | 0.04 | 0 |
| 2.65 | 0 | 1.66 | 1.72 | 1.22 | 0.13 | 0 |
| 2.75 | 0 | 1.27 | 1.87 | 1.35 | 0.26 | 0 |
| 2.85 | 0.02 | 0.98 | 1.95 | 1.55 | 0.43 | 0 |
| 2.95 | 0.03 | 0.76 | 1.81 | 1.63 | 0.67 | 0.01 |
| 3.05 | 0.11 | 0.64 | 1.62 | 1.66 | 0.92 | 0.07 |
| 3.15 | 0.20 | 0.56 | 1.37 | 1.65 | 1.04 | 0.23 |
| 3.25 | 0.36 | 0.52 | 1.20 | 1.56 | 1.21 | 0.38 |
| 3.35 | 0.57 | 0.49 | 1.12 | 1.53 | 1.33 | 0.68 |
| 3.45 | 0.85 | 0.46 | 1.02 | 1.45 | 1.34 | 0.99 |
| 3.55 | 1.19 | 0.46 | 0.98 | 1.37 | 1.39 | 1.31 |
| 3.65 | 1.44 | 0.49 | 0.93 | 1.27 | 1.35 | 1.59 |
| 3.75 | 1.80 | 0.51 | 0.82 | 1.21 | 1.34 | 1.47 |
| 3.85 | 1.90 | 0.50 | 0.86 | 1.17 | 1.35 | 1.62 |
| 3.95 | 2.00 | 0.55 | 0.76 | 1.15 | 1.24 | 1.64 |
| 4.05 | 2.08 | 0.59 | 0.80 | 1.15 | 1.16 | 1.64 |
| 4.15 | 1.97 | 0.65 | 0.72 | 1.09 | 1.13 | 1.70 |
| 4.25 | 1.94 | 0.74 | 0.79 | 1.06 | 1.14 | 1.54 |
| 4.35 | 1.77 | 0.79 | 0.78 | 1.04 | 1.03 | 1.38 |
| 4.45 | 1.58 | 0.89 | 0.80 | 1.00 | 1.04 | 1.35 |
| 4.55 | 1.38 | 0.95 | 0.79 | 0.95 | 1.02 | 1.20 |
| 4.65 | 1.22 | 1.03 | 0.82 | 0.92 | 0.99 | 1.08 |
| 4.75 | 1.11 | 1.10 | 0.84 | 0.86 | 0.97 | 1.20 |
| 4.85 | 0.95 | 1.16 | 0.87 | 0.83 | 0.95 | 1.10 |
| 4.95 | 0.87 | 1.20 | 0.92 | 0.80 | 0.94 | 0.95 |
| 5.05 | 0.79 | 1.23 | 0.99 | 0.82 | 0.93 | 0.94 |
| 5.15 | 0.77 | 1.23 | 1.04 | 0.81 | 0.91 | 0.89 |
| 5.25 | 0.72 | 1.24 | 1.05 | 0.81 | 0.90 | 1.00 |
| 5.35 | 0.73 | 1.21 | 1.08 | 0.84 | 0.92 | 0.92 |
| 5.45 | 0.70 | 1.20 | 1.09 | 0.86 | 0.93 | 0.86 |
| 5.55 | 0.68 | 1.20 | 1.11 | 0.89 | 0.96 | 0.85 |
| 5.65 | 0.69 | 1.18 | 1.16 | 0.91 | 0.92 | 0.77 |
| 5.75 | 0.70 | 1.16 | 1.09 | 0.94 | 0.93 | 0.90 |
| 5.85 | 0.74 | 1.12 | 1.07 | 0.97 | 0.94 | 0.95 |
| 5.95 | 0.72 | 1.10 | 1.10 | 1.01 | 0.96 | 0.91 |

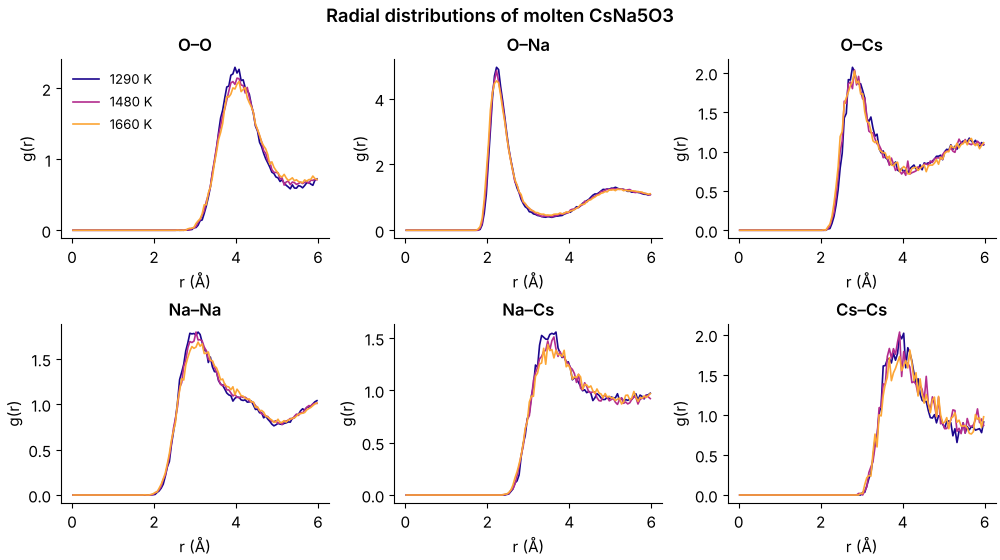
The radial distribution of each pair of elements in molten CsNa5O3, at 1290, 1480 and 1660 K.

The number of neighbours is the integral of 4πr²ρ g(r) out to the minimum after the first peak, on the finer steps. A peak under 0.8 doesn't count, and a pair is left out unless g(r), smoothed, then falls to under 1 and under 0.6 of the peak within the range gathered.

| T (K) | Pair | Peak (Å) | Height | Minimum (Å) | Of the second round the first | Of the first round the second |
| --- | --- | --- | --- | --- | --- | --- |
| 1290 | O–O | 3.98 | 2.3 | 5.45 | 9.85 | 9.85 |
| 1480 | O–O | 4.03 | 2.1 | 5.55 | 9.82 | 9.82 |
| 1660 | O–O | 4.08 | 2.1 | 5.65 | 9.72 | 9.72 |
| 1290 | O–Na | 2.23 | 5.0 | 3.55 | 5.58 | 3.35 |
| 1480 | O–Na | 2.23 | 4.9 | 3.50 | 5.34 | 3.21 |
| 1660 | O–Na | 2.23 | 4.5 | 3.55 | 5.24 | 3.14 |
| 1290 | O–Cs | 2.78 | 2.1 | 4.05 | 1.31 | 3.94 |
| 1480 | O–Cs | 2.83 | 2.0 | 4.00 | 1.21 | 3.64 |
| 1660 | O–Cs | 2.83 | 2.0 | 4.20 | 1.31 | 3.92 |
| 1290 | Na–Na | 3.08 | 1.8 | 5.00 | 13.11 | 13.11 |
| 1480 | Na–Na | 3.03 | 1.8 | 5.15 | 13.63 | 13.63 |
| 1660 | Na–Na | 3.08 | 1.7 | 5.15 | 12.98 | 12.98 |
| 1290 | Na–Cs | 3.68 | 1.6 | 5.35 | 2.94 | 14.68 |
| 1290 | Cs–Cs | 4.03 | 2.0 | 5.35 | 3.03 | 3.03 |
| 1480 | Cs–Cs | 3.93 | 2.0 | 5.45 | 3.11 | 3.11 |
| 1660 | Cs–Cs | 4.17 | 1.8 | 5.65 | 3.21 | 3.21 |

## Diffusion

The mean squared displacement of O, in Å²:

| Time (ps) | 1290 K | 1480 K | 1660 K |
| --- | --- | --- | --- |
| 0.1 | 0.52 | 0.63 | 0.75 |
| 0.2 | 0.88 | 1.12 | 1.39 |
| 0.3 | 1.19 | 1.56 | 1.98 |
| 0.4 | 1.47 | 1.97 | 2.54 |
| 0.7 | 2.26 | 3.15 | 4.17 |
| 1.2 | 3.49 | 5.03 | 6.85 |
| 1.9 | 5.15 | 7.71 | 10.62 |
| 3.1 | 8.04 | 12.24 | 17.11 |
| 5.0 | 12.40 | 19.09 | 27.38 |
| 7.5 | 18.17 | 28.41 | 41.16 |
| 10.0 | 23.95 | 37.28 | 53.98 |
| 12.5 | 29.71 | 45.87 | 67.29 |
| 15.0 | 35.26 | 54.29 | 80.23 |
| 17.5 | 41.08 | 63.17 | 93.11 |
| 20.0 | 46.99 | 73.30 | 104.27 |

The mean squared displacement of Na, in Å²:

| Time (ps) | 1290 K | 1480 K | 1660 K |
| --- | --- | --- | --- |
| 0.1 | 0.64 | 0.76 | 0.90 |
| 0.2 | 1.16 | 1.44 | 1.78 |
| 0.3 | 1.60 | 2.03 | 2.61 |
| 0.4 | 2.02 | 2.61 | 3.42 |
| 0.7 | 3.23 | 4.30 | 5.83 |
| 1.2 | 5.20 | 7.07 | 9.87 |
| 1.9 | 7.92 | 10.91 | 15.52 |
| 3.1 | 12.57 | 17.42 | 25.23 |
| 5.0 | 19.85 | 27.85 | 40.05 |
| 7.5 | 29.46 | 41.14 | 59.41 |
| 10.0 | 38.73 | 54.51 | 78.75 |
| 12.5 | 48.18 | 67.92 | 97.89 |
| 15.0 | 57.19 | 81.40 | 116.72 |
| 17.5 | 66.71 | 95.02 | 134.68 |
| 20.0 | 75.19 | 109.84 | 151.52 |

The mean squared displacement of Cs, in Å²:

| Time (ps) | 1290 K | 1480 K | 1660 K |
| --- | --- | --- | --- |
| 0.1 | 0.21 | 0.24 | 0.28 |
| 0.2 | 0.70 | 0.80 | 0.94 |
| 0.3 | 1.27 | 1.47 | 1.75 |
| 0.4 | 1.82 | 2.15 | 2.61 |
| 0.7 | 3.30 | 4.10 | 5.15 |
| 1.2 | 5.47 | 7.06 | 9.21 |
| 1.9 | 8.37 | 10.95 | 14.72 |
| 3.1 | 13.25 | 17.51 | 23.89 |
| 5.0 | 20.89 | 27.84 | 38.41 |
| 7.5 | 30.68 | 42.13 | 57.56 |
| 10.0 | 40.11 | 56.25 | 75.68 |
| 12.5 | 49.98 | 69.99 | 93.71 |
| 15.0 | 58.84 | 82.46 | 112.29 |
| 17.5 | 70.07 | 96.61 | 134.91 |
| 20.0 | 80.52 | 111.45 | 157.41 |

D is a sixth of the slope between a tenth and four tenths of the run, with an error from resampling the atoms. The table has it in 10⁻⁵ cm²/s, which is a tenth of an Å²/ps.

| Element | 1290 K | 1480 K | 1660 K |
| --- | --- | --- | --- |
| O | 3.83 ± 0.25 | 5.93 ± 0.42 | 8.59 ± 0.50 |
| Na | 6.17 ± 0.35 | 9.06 ± 0.49 | 12.45 ± 0.53 |
| Cs | 6.58 ± 0.75 | 9.19 ± 1.14 | 13.05 ± 1.63 |

## Ionic conductivity

If the ions moved independently with their nominal charges, σ would be Σ N q² D / (V kT), which is 16.02 S/cm when q is in e, D in Å²/ps, V in Å³ and kT in eV. At 1290 K that is 16.02 × (96 × 2² × 0.3831 + 160 × 1² × 0.6166 + 32 × 1² × 0.6581)/(6382 × 0.1112) = 6.03 S/cm. Ions that are bound in a complex move together and carry less. So the second value uses the growth of the squared total dipole, Σ q r, between 1 and 3 ps, in the place of 6 t Σ N q² D. Its error is from five blocks.

| T (K) | Independent (S/cm) | Dipole's growth over 6 t V (e²/Å ps) | Together (S/cm) |
| --- | --- | --- | --- |
| 1290 | 6.03 ± 0.26 | 1.96e-2 ± 6.36e-3 | 2.83 ± 0.92 |
| 1480 | 7.58 ± 0.34 | 5.24e-2 ± 1.35e-2 | 6.58 ± 1.70 |
| 1660 | 9.08 ± 0.34 | 7.15e-2 ± 1.61e-2 | 8.01 ± 1.80 |

## Viscosity

The viscosity is V/kT times the integral of a shear stress's correlation with itself. Five independent shear stresses were followed, each in two halves of the run, and the error is the standard error of those ten. The table has the integral in mPa s against its upper limit.

| Limit (ps) | 1290 K | 1480 K | 1660 K |
| --- | --- | --- | --- |
| 0.2 | 1.04 ± 0.05 | 0.98 ± 0.06 | 0.77 ± 0.04 |
| 0.4 | 1.21 ± 0.09 | 1.14 ± 0.12 | 0.85 ± 0.07 |
| 0.6 | 1.30 ± 0.13 | 1.16 ± 0.15 | 0.88 ± 0.08 |
| 0.8 | 1.31 ± 0.16 | 1.19 ± 0.18 | 0.85 ± 0.08 |
| 1.0 | 1.27 ± 0.18 | 1.21 ± 0.20 | 0.82 ± 0.07 |
| 1.2 | 1.23 ± 0.19 | 1.22 ± 0.20 | 0.81 ± 0.06 |
| 1.4 | 1.23 ± 0.19 | 1.18 ± 0.20 | 0.79 ± 0.07 |
| 1.6 | 1.26 ± 0.19 | 1.09 ± 0.21 | 0.78 ± 0.09 |
| 1.8 | 1.22 ± 0.19 | 1.07 ± 0.21 | 0.77 ± 0.10 |
| 2.0 | 1.24 ± 0.21 | 1.05 ± 0.24 | 0.79 ± 0.10 |
| 2.2 | 1.30 ± 0.22 | 1.04 ± 0.26 | 0.76 ± 0.10 |
| 2.4 | 1.36 ± 0.22 | 0.95 ± 0.27 | 0.70 ± 0.12 |
| 2.6 | 1.47 ± 0.22 | 0.95 ± 0.24 | 0.64 ± 0.13 |
| 2.8 | 1.55 ± 0.23 | 0.84 ± 0.20 | 0.62 ± 0.13 |
| 3.0 | 1.62 ± 0.27 | 0.79 ± 0.17 | 0.67 ± 0.13 |
| 3.2 | 1.77 ± 0.31 | 0.76 ± 0.16 | 0.68 ± 0.12 |
| 3.4 | 1.79 ± 0.35 | 0.72 ± 0.19 | 0.68 ± 0.11 |
| 3.6 | 1.77 ± 0.41 | 0.60 ± 0.21 | 0.63 ± 0.13 |
| 3.8 | 1.74 ± 0.45 | 0.57 ± 0.22 | 0.62 ± 0.12 |
| 4.0 | 1.75 ± 0.49 | 0.57 ± 0.23 | 0.65 ± 0.10 |

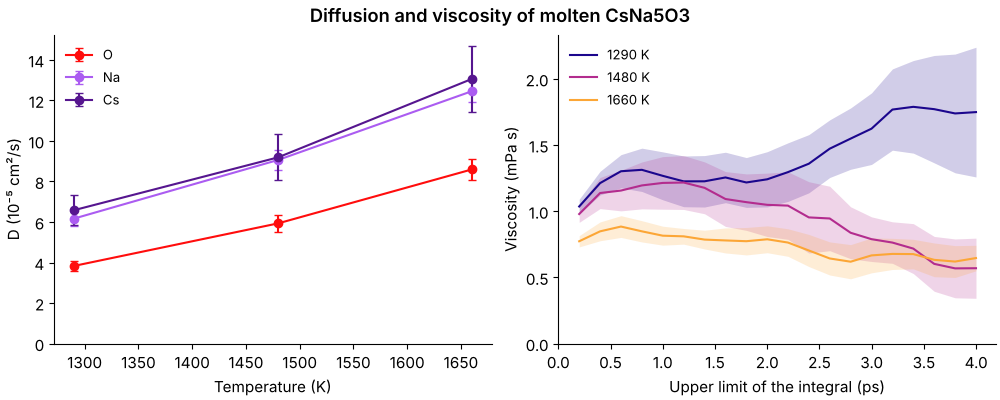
Each element's diffusion coefficient in molten CsNa5O3 against temperature (left), and the Green–Kubo integral of its shear stress with its standard error (right). Its noise grows with the limit, so a viscosity is read from the first stretch that rises by under 15%, if there is one, and leaves out any later drift.

Noise grows with the limit, so the value taken is the mean over the first stretch, from 0.6, 1, 1.4 or 2 ps to twice that, in which the integral rises by under 15%. Half that stretch's change is added to its error in quadrature. Failing such a stretch the last is used, and gives only a lower limit if the rise is larger than the error. At 1290 K it is 1.28 ± 0.17 mPa s, from 0.6 to 1.2 ps. At 1480 K it is 1.20 ± 0.19 mPa s, from 0.6 to 1.2 ps. At 1660 K it is 0.84 ± 0.08 mPa s, from 0.6 to 1.2 ps.

In the runs of the melt the potential warned, for 8% of the configurations, that two atoms were unusually close.
